# The electronic properties of each polymorph of LaYb2Ge3F19

The nominal charges in LaYb2Ge3F19 are La +3, Yb +2, Ge +4 and F -1. A search with a learned interatomic potential found its low states, of which a few were chosen to stand for the rest. The states were relaxed in DFT (VASP 6.6.1, r²SCAN+rVV10, PAW, a cutoff of 600 eV, no spin-orbit coupling and no U), keeping their symmetry. They were picked by the potential's energies, as the lowest states of the close polymorphs and of some unlike ones, with samples of the orderings, so some low states are left out. The relaxations used a coarser k-mesh than the final energies and bands. Spins started parallel, so other magnetic orders weren't tried here. A structure is given by its space group, its conventional cell in Å and degrees, and one atom of each site, with its Wyckoff position and fractional coordinates. Wave vectors and meshes refer to the primitive cell that was calculated, which isn't always the one printed. An atom's neighbours are those within 1.2 times the distance of its nearest, with each distance scaled by the two atoms' covalent radii, and any within the sum of those radii.

The states, with their space group (at a looser tolerance than in the listed structures), their energy in meV per atom above the lowest in DFT and in the learned potential, their volume in Å³/atom, and their r²SCAN+rVV10 gap in eV:
F1-1 (one ordering of polymorph F1), P1: 0.0, +0.4, 13.48, 0.41, not fully relaxed, spin-polarised
F2-1 (one ordering of polymorph F2), P1: +0.2, 0.0, 13.51, 0.40, not fully relaxed, spin-polarised
F1-2 (an ordering of polymorph F1), P1: +1.4, +1.2, 13.52, 0.36, not fully relaxed, spin-polarised
F1-SQS (a special quasirandom structure of polymorph F1), P1: +2.4, +2.3, 13.62, 0.36, not fully relaxed, spin-polarised
S16 (an ordered state), Pc: +2.8, +3.5, 13.77, 0.60, spin-polarised
S31 (an ordered state), P1: +2.8, +5.2, 13.63, 0.55, spin-polarised
F3-1 (one ordering of polymorph F3), P1: +3.0, +3.5, 13.52, 0.62, not fully relaxed, spin-polarised
F1-4 (an ordering of polymorph F1), P1: +3.3, +1.7, 13.47, 0.49, not fully relaxed, spin-polarised
S25 (an ordered state), P1: +4.1, +4.6, 13.58, 0.56, not fully relaxed, spin-polarised
F1-8 (an ordering of polymorph F1), P1: +4.7, +3.8, 13.68, 0.43, not fully relaxed, spin-polarised
S28 (an ordered state), P1: +5.2, +4.7, 13.48, 0.57, not fully relaxed, spin-polarised
S30 (an ordered state), P1: +6.7, +5.0, 13.73, 0.26, not fully relaxed, spin-polarised
F2-6 (an ordering of polymorph F2), P1: +6.8, +8.0, 13.51, 0.48, not fully relaxed, spin-polarised
S42 (an ordered state), P1: +9.8, +5.8, 14.46, 0.42, not fully relaxed, spin-polarised
S69 (an ordered state), P1: +9.8, +7.2, 14.23, 0.78, spin-polarised
S40 (an ordered state), P1: +9.9, +5.7, 14.30, 0.26, not fully relaxed, spin-polarised
S78 (an ordered state), P1: +11.2, +7.4, 14.20, 0.31, not fully relaxed, spin-polarised
DFT failed for 3 more states: 3 didn't converge.

The polymorphs in DFT, with the static energy of the lowest state calculated for each, in meV per atom above the lowest of all and then against the competing mixture:
F1: 0.0, +24.7
F2: +0.2, +24.9
S16: +2.8, +27.5
S31: +2.8, +27.5
F3: +3.0, +27.8
S25: +4.1, +28.8
S28: +5.2, +30.0
S30: +6.7, +31.4
S42: +9.8, +34.5
S69: +9.8, +34.5
S40: +9.9, +34.6
S78: +11.2, +35.9
In static DFT LaYb2Ge3F19 lies 24.7 meV/atom above LaGeF7, YbGeF7, LaF3 and Ge, which are DFT's lowest mixture of the solids that the potential put in a mixture at any temperature. With the potential's free energies shifted by DFT, the lowest polymorph with DFT and its free energy above the products in meV per atom are F2 at +21.7 at 100 K, F2 at +19.0 at 300 K, F2 at +16.6 at 450 K, F2 at +14.1 at 600 K and F1 at +69.0 at 900 K. On that basis, at 100 K LaYb2Ge3F19 is unstable, and would split into Ge, LaF3, LaGeF7 and YbGeF7; at 300, 450 and 600 K it is unstable, and would split into Ge, LaGeF7, YbF3 and YbGeF7; at 900 K it is unstable, and would split into LaF3, YbF3, GeF2 gas and GeF4 gas.

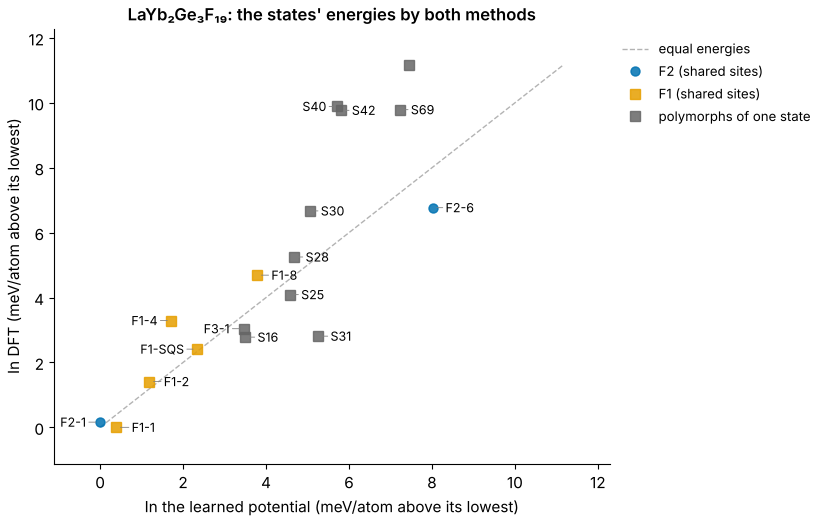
The static energies of the 17 states calculated in r²SCAN+rVV10 against the learned potential's, by polymorph. DFT puts F1-1 lowest, and the potential's lowest of these, F2-1, 0.2 meV/atom above it. After a common shift the two differ by 1.8 meV/atom, as a root mean square.

## Each polymorph's properties

Each polymorph has its own properties, averaged over its own orderings and no others. An ordering's share is the potential's, for all the orderings that it stands for, times the Boltzmann factor of what DFT changes in the energy of its cell. Where one ordering's DFT energy is rough, its polymorph keeps the potential's shares, and DFT moves no weight. An error of 1 meV per atom in a large cell is several kT, so DFT's shares can fall on one ordering by chance, and the average under the potential's own shares follows in brackets. The spread is that over the orderings. The polymorphs' properties are for static structures, with no thermal expansion and no shift of the gap by vibrations.

Polymorph F1 at 100 K: F1-1 99%, F1-2 1.3%. That is 1.0 effective orderings, and the weights are the potential's.
volume: 13.48 Å³/atom, spread 0.00 (13.48)
r²SCAN+rVV10 gap: 0.413 eV, spread 0.007 (0.413)
r²SCAN+rVV10 direct gap: 0.414 eV, spread 0.007 (0.414)
net moment: 0.079 μB/atom, spread 0.005 (0.079)
mean inverse hole mass: 0.03 per electron mass, spread 0.00 (0.03)
mean inverse electron mass: 0.00 per electron mass, spread 0.00 (0.00)

Polymorph F1 at 200 K: F1-1 85%, F1-2 12%, F1-4 2.8%. That is 1.4 effective orderings, and the weights are the potential's.
volume: 13.48 Å³/atom, spread 0.01 (13.48)
r²SCAN+rVV10 gap: 0.409 eV, spread 0.023 (0.409)
r²SCAN+rVV10 direct gap: 0.411 eV, spread 0.027 (0.411)
net moment: 0.074 μB/atom, spread 0.014 (0.074)
mean inverse hole mass: 0.03 per electron mass, spread 0.01 (0.03)
mean inverse electron mass: 0.00 per electron mass, spread 0.00 (0.00)

Polymorph F1 at 300 K: F1-1 69%, F1-2 21%, F1-4 9.1%. That is 1.9 effective orderings, and the weights are the potential's.
volume: 13.49 Å³/atom, spread 0.02 (13.49)
r²SCAN+rVV10 gap: 0.409 eV, spread 0.035 (0.409)
r²SCAN+rVV10 direct gap: 0.412 eV, spread 0.043 (0.412)
net moment: 0.068 μB/atom, spread 0.018 (0.068)
mean inverse hole mass: 0.03 per electron mass, spread 0.01 (0.03)
mean inverse electron mass: 0.00 per electron mass, spread 0.00 (0.00)

Polymorph F1 at 450 K: F1-1 53%, F1-2 28%, F1-4 18%, F1-8 1.8%. That is 2.6 effective orderings, and the weights are the potential's.
volume: 13.49 Å³/atom, spread 0.03 (13.49)
r²SCAN+rVV10 gap: 0.412 eV, spread 0.044 (0.412)
r²SCAN+rVV10 direct gap: 0.419 eV, spread 0.057 (0.419)
net moment: 0.062 μB/atom, spread 0.020 (0.062)
mean inverse hole mass: 0.03 per electron mass, spread 0.01 (0.03)
mean inverse electron mass: 0.01 per electron mass, spread 0.00 (0.01)

Polymorph F1 at 600 K: F1-1 43%, F1-2 29%, F1-4 24%, F1-8 4.1%. That is 3.0 effective orderings, and the weights are the potential's.
volume: 13.50 Å³/atom, spread 0.04 (13.50)
r²SCAN+rVV10 gap: 0.416 eV, spread 0.049 (0.416)
r²SCAN+rVV10 direct gap: 0.425 eV, spread 0.063 (0.425)
net moment: 0.059 μB/atom, spread 0.020 (0.059)
mean inverse hole mass: 0.03 per electron mass, spread 0.01 (0.03)
mean inverse electron mass: 0.01 per electron mass, spread 0.00 (0.01)

Polymorph F1 at 750 K: F1-1 37%, F1-2 29%, F1-4 27%, F1-8 6.5%. That is 3.3 effective orderings, and the weights are the potential's.
volume: 13.50 Å³/atom, spread 0.05 (13.50)
r²SCAN+rVV10 gap: 0.419 eV, spread 0.051 (0.419)
r²SCAN+rVV10 direct gap: 0.430 eV, spread 0.066 (0.430)
net moment: 0.057 μB/atom, spread 0.020 (0.057)
mean inverse hole mass: 0.03 per electron mass, spread 0.01 (0.03)
mean inverse electron mass: 0.01 per electron mass, spread 0.00 (0.01)

Polymorph F1 at 900 K: F1-1 33%, F1-4 30%, F1-2 29%, F1-8 8.9%. That is 3.5 effective orderings, and the weights are the potential's.
volume: 13.51 Å³/atom, spread 0.06 (13.51)
r²SCAN+rVV10 gap: 0.421 eV, spread 0.052 (0.421)
r²SCAN+rVV10 direct gap: 0.433 eV, spread 0.067 (0.433)
net moment: 0.057 μB/atom, spread 0.020 (0.057)
mean inverse hole mass: 0.03 per electron mass, spread 0.01 (0.03)
mean inverse electron mass: 0.01 per electron mass, spread 0.00 (0.01)

Polymorph F1 at 1050 K: F1-4 31%, F1-1 30%, F1-2 28%, F1-8 11%. That is 3.6 effective orderings, and the weights are the potential's.
volume: 13.51 Å³/atom, spread 0.06 (13.51)
r²SCAN+rVV10 gap: 0.423 eV, spread 0.052 (0.423)
r²SCAN+rVV10 direct gap: 0.435 eV, spread 0.068 (0.435)
net moment: 0.056 μB/atom, spread 0.020 (0.056)
mean inverse hole mass: 0.03 per electron mass, spread 0.01 (0.03)
mean inverse electron mass: 0.01 per electron mass, spread 0.00 (0.01)

Polymorph F1 at 1200 K: F1-4 32%, F1-2 28%, F1-1 27%, F1-8 13%. That is 3.7 effective orderings, and the weights are the potential's.
volume: 13.51 Å³/atom, spread 0.07 (13.51)
r²SCAN+rVV10 gap: 0.424 eV, spread 0.052 (0.424)
r²SCAN+rVV10 direct gap: 0.436 eV, spread 0.068 (0.436)
net moment: 0.056 μB/atom, spread 0.020 (0.056)
mean inverse hole mass: 0.03 per electron mass, spread 0.01 (0.03)
mean inverse electron mass: 0.01 per electron mass, spread 0.00 (0.01)

Polymorph F1 at 1500 K: F1-4 33%, F1-2 27%, F1-1 24%, F1-8 16%. That is 3.8 effective orderings, and the weights are the potential's.
volume: 13.52 Å³/atom, spread 0.07 (13.52)
r²SCAN+rVV10 gap: 0.426 eV, spread 0.052 (0.426)
r²SCAN+rVV10 direct gap: 0.439 eV, spread 0.068 (0.439)
net moment: 0.056 μB/atom, spread 0.020 (0.056)
mean inverse hole mass: 0.04 per electron mass, spread 0.01 (0.04)
mean inverse electron mass: 0.01 per electron mass, spread 0.00 (0.01)

Polymorph F1 at 1800 K: F1-4 34%, F1-2 26%, F1-1 22%, F1-8 18%. That is 3.8 effective orderings, and the weights are the potential's.
volume: 13.52 Å³/atom, spread 0.08 (13.52)
r²SCAN+rVV10 gap: 0.427 eV, spread 0.052 (0.427)
r²SCAN+rVV10 direct gap: 0.440 eV, spread 0.068 (0.440)
net moment: 0.056 μB/atom, spread 0.020 (0.056)
mean inverse hole mass: 0.04 per electron mass, spread 0.01 (0.04)
mean inverse electron mass: 0.01 per electron mass, spread 0.00 (0.01)

Polymorph F2 at 100 K: F2-1 100%. That is 1.0 effective orderings, and the weights are the potential's.
volume: 13.51 Å³/atom
r²SCAN+rVV10 gap: 0.401 eV
r²SCAN+rVV10 direct gap: 0.402 eV
net moment: 0.080 μB/atom
mean inverse hole mass: 0.22 per electron mass
mean inverse electron mass: 0.00 per electron mass

Polymorph F2 at 200 K: F2-1 100%. That is 1.0 effective orderings, and the weights are the potential's.
volume: 13.51 Å³/atom
r²SCAN+rVV10 gap: 0.401 eV
r²SCAN+rVV10 direct gap: 0.402 eV
net moment: 0.080 μB/atom
mean inverse hole mass: 0.22 per electron mass
mean inverse electron mass: 0.00 per electron mass

Polymorph F2 at 300 K: F2-1 100%. That is 1.0 effective orderings, and the weights are the potential's.
volume: 13.51 Å³/atom
r²SCAN+rVV10 gap: 0.401 eV, spread 0.000 (0.401)
r²SCAN+rVV10 direct gap: 0.402 eV, spread 0.000 (0.402)
net moment: 0.080 μB/atom, spread 0.000 (0.080)
mean inverse hole mass: 0.22 per electron mass, spread 0.00 (0.22)
mean inverse electron mass: 0.00 per electron mass

Polymorph F2 at 450 K: F2-1 100%. That is 1.0 effective orderings, and the weights are the potential's.
volume: 13.51 Å³/atom
r²SCAN+rVV10 gap: 0.401 eV, spread 0.001 (0.401)
r²SCAN+rVV10 direct gap: 0.402 eV, spread 0.001 (0.402)
net moment: 0.080 μB/atom, spread 0.001 (0.080)
mean inverse hole mass: 0.22 per electron mass, spread 0.00 (0.22)
mean inverse electron mass: 0.00 per electron mass, spread 0.00 (0.00)

Polymorph F2 at 600 K: F2-1 100%. That is 1.0 effective orderings, and the weights are the potential's.
volume: 13.51 Å³/atom, spread 0.00 (13.51)
r²SCAN+rVV10 gap: 0.401 eV, spread 0.004 (0.401)
r²SCAN+rVV10 direct gap: 0.402 eV, spread 0.004 (0.402)
net moment: 0.080 μB/atom, spread 0.002 (0.080)
mean inverse hole mass: 0.22 per electron mass, spread 0.01 (0.22)
mean inverse electron mass: 0.00 per electron mass, spread 0.00 (0.00)

Polymorph F2 at 750 K: F2-1 99%, F2-6 1.2%. That is 1.0 effective orderings, and the weights are the potential's.
volume: 13.51 Å³/atom, spread 0.00 (13.51)
r²SCAN+rVV10 gap: 0.402 eV, spread 0.008 (0.402)
r²SCAN+rVV10 direct gap: 0.403 eV, spread 0.008 (0.403)
net moment: 0.080 μB/atom, spread 0.004 (0.080)
mean inverse hole mass: 0.22 per electron mass, spread 0.01 (0.22)
mean inverse electron mass: 0.00 per electron mass, spread 0.00 (0.00)

Polymorph F2 at 900 K: F2-1 97%, F2-6 3.0%. That is 1.1 effective orderings, and the weights are the potential's.
volume: 13.51 Å³/atom, spread 0.00 (13.51)
r²SCAN+rVV10 gap: 0.403 eV, spread 0.013 (0.403)
r²SCAN+rVV10 direct gap: 0.404 eV, spread 0.013 (0.404)
net moment: 0.079 μB/atom, spread 0.007 (0.079)
mean inverse hole mass: 0.22 per electron mass, spread 0.02 (0.22)
mean inverse electron mass: 0.00 per electron mass, spread 0.00 (0.00)

Polymorph F2 at 1050 K: F2-1 94%, F2-6 5.9%. That is 1.1 effective orderings, and the weights are the potential's.
volume: 13.51 Å³/atom, spread 0.00 (13.51)
r²SCAN+rVV10 gap: 0.405 eV, spread 0.018 (0.405)
r²SCAN+rVV10 direct gap: 0.406 eV, spread 0.018 (0.406)
net moment: 0.078 μB/atom, spread 0.009 (0.078)
mean inverse hole mass: 0.22 per electron mass, spread 0.03 (0.22)
mean inverse electron mass: 0.00 per electron mass, spread 0.00 (0.00)

Polymorph F2 at 1200 K: F2-1 90%, F2-6 10%. That is 1.2 effective orderings, and the weights are the potential's.
volume: 13.51 Å³/atom, spread 0.00 (13.51)
r²SCAN+rVV10 gap: 0.408 eV, spread 0.022 (0.408)
r²SCAN+rVV10 direct gap: 0.409 eV, spread 0.022 (0.409)
net moment: 0.076 μB/atom, spread 0.012 (0.076)
mean inverse hole mass: 0.23 per electron mass, spread 0.04 (0.23)
mean inverse electron mass: 0.00 per electron mass, spread 0.00 (0.00)

Polymorph F2 at 1500 K: F2-1 82%, F2-6 18%. That is 1.4 effective orderings, and the weights are the potential's.
volume: 13.51 Å³/atom, spread 0.00 (13.51)
r²SCAN+rVV10 gap: 0.415 eV, spread 0.029 (0.415)
r²SCAN+rVV10 direct gap: 0.416 eV, spread 0.029 (0.416)
net moment: 0.073 μB/atom, spread 0.015 (0.073)
mean inverse hole mass: 0.24 per electron mass, spread 0.05 (0.24)
mean inverse electron mass: 0.00 per electron mass, spread 0.00 (0.00)

Polymorph F2 at 1800 K: F2-1 73%, F2-6 27%. That is 1.7 effective orderings, and the weights are the potential's.
volume: 13.51 Å³/atom, spread 0.00 (13.51)
r²SCAN+rVV10 gap: 0.421 eV, spread 0.034 (0.421)
r²SCAN+rVV10 direct gap: 0.422 eV, spread 0.034 (0.422)
net moment: 0.069 μB/atom, spread 0.018 (0.069)
mean inverse hole mass: 0.25 per electron mass, spread 0.06 (0.25)
mean inverse electron mass: 0.00 per electron mass, spread 0.00 (0.00)

Polymorph S16, which is taken as one ordered structure:
volume: 13.77 Å³/atom
r²SCAN+rVV10 gap: 0.603 eV
r²SCAN+rVV10 direct gap: 0.603 eV
net moment: 0.080 μB/atom
mean inverse hole mass: 0.05 per electron mass
mean inverse electron mass: 0.01 per electron mass

Polymorph S31, which is taken as one ordered structure:
volume: 13.63 Å³/atom
r²SCAN+rVV10 gap: 0.553 eV
r²SCAN+rVV10 direct gap: 0.553 eV
net moment: 0.080 μB/atom
mean inverse hole mass: 0.07 per electron mass
mean inverse electron mass: 0.03 per electron mass

Polymorph F3, from its one ordering with a weight in DFT, F3-1:
volume: 13.52 Å³/atom
r²SCAN+rVV10 gap: 0.616 eV
r²SCAN+rVV10 direct gap: 0.653 eV
net moment: 0.040 μB/atom
mean inverse hole mass: 0.03 per electron mass
mean inverse electron mass: 0.00 per electron mass

Polymorph S25, which is taken as one ordered structure:
volume: 13.58 Å³/atom
r²SCAN+rVV10 gap: 0.557 eV
r²SCAN+rVV10 direct gap: 0.558 eV
mean inverse hole mass: 0.08 per electron mass
mean inverse electron mass: 0.02 per electron mass

Polymorph S28, which is taken as one ordered structure:
volume: 13.48 Å³/atom
r²SCAN+rVV10 gap: 0.568 eV
r²SCAN+rVV10 direct gap: 0.575 eV
net moment: 0.040 μB/atom
mean inverse hole mass: 0.20 per electron mass
mean inverse electron mass: 0.00 per electron mass

Polymorph S30, which is taken as one ordered structure:
volume: 13.73 Å³/atom
r²SCAN+rVV10 gap: 0.256 eV
r²SCAN+rVV10 direct gap: 0.256 eV
net moment: 0.080 μB/atom
mean inverse hole mass: 0.04 per electron mass
mean inverse electron mass: 0.01 per electron mass

Polymorph S42, which is taken as one ordered structure:
volume: 14.46 Å³/atom
r²SCAN+rVV10 gap: 0.418 eV
r²SCAN+rVV10 direct gap: 0.418 eV
net moment: 0.040 μB/atom
mean inverse hole mass: 0.08 per electron mass
mean inverse electron mass: 0.01 per electron mass

Polymorph S69, which is taken as one ordered structure:
volume: 14.23 Å³/atom
r²SCAN+rVV10 gap: 0.777 eV
r²SCAN+rVV10 direct gap: 0.810 eV
net moment: 0.080 μB/atom
mean inverse hole mass: 0.08 per electron mass
mean inverse electron mass: 0.03 per electron mass

Polymorph S40, which is taken as one ordered structure:
volume: 14.30 Å³/atom
r²SCAN+rVV10 gap: 0.264 eV
r²SCAN+rVV10 direct gap: 0.265 eV
net moment: 0.080 μB/atom
mean inverse hole mass: 0.15 per electron mass
mean inverse electron mass: 0.00 per electron mass

Polymorph S78, which is taken as one ordered structure:
volume: 14.20 Å³/atom
r²SCAN+rVV10 gap: 0.311 eV
r²SCAN+rVV10 direct gap: 0.311 eV
net moment: 0.080 μB/atom
mean inverse hole mass: 0.07 per electron mass
mean inverse electron mass: 0.01 per electron mass

The average r²SCAN+rVV10 gap of polymorph F2 at 900 K, as each ordering's share times its value:
F2-1: 0.9698 × 0.401 = 0.3889
F2-6: 0.0302 × 0.476 = 0.0144
The sum is 0.4033 over shares of 1.0000, which gives 0.403 eV.

The average r²SCAN+rVV10 gap of polymorph F1 at 300 K, as each ordering's share times its value:
F1-1: 0.6907 × 0.414 = 0.2861
F1-2: 0.2148 × 0.356 = 0.0765
F1-4: 0.0911 × 0.491 = 0.0447
F1-8: 0.0035 × 0.426 = 0.0015
The sum is 0.4088 over shares of 1.0000, which gives 0.409 eV.

The average r²SCAN+rVV10 gap of polymorph F1 at 900 K, as each ordering's share times its value:
F1-1: 0.3259 × 0.414 = 0.1350
F1-4: 0.2962 × 0.491 = 0.1454
F1-2: 0.2893 × 0.356 = 0.1030
F1-8: 0.0886 × 0.426 = 0.0377
The sum is 0.4211 over shares of 1.0000, which gives 0.421 eV.

The mean density of states of polymorph F2 at 300 K, per eV and atom, every 0.2 eV from -8 eV, with each ordering's valence top or Fermi level at 0:
0.16 0.03 0.00 0.00 0.11 0.08 0.00 0.05 0.29 0.53 0.64 0.47 0.35 0.11 0.24 0.29 0.47 0.77 1.08 1.12 1.19 1.30 1.22 1.28 1.43 1.51 1.65 1.60 1.60 1.45 1.32 1.07 0.93 1.14 0.46 0.16 0.27 0.39 0.43 0.29 0.11 0.02 0.08 0.06 0.09 0.14 0.02 0.00 0.00 0.00 0.00 0.00 0.00 0.00 0.00 0.00 0.00 0.00 0.00 0.00 0.00 0.00 0.00 0.00 0.00 0.00 0.12 0.92 0.71 1.09 0.62 0.30 0.20 0.14 0.23 0.17 0.09 0.11 0.36 0.46 0.40 0.31 0.29 0.47 0.53 0.48 0.49 0.54 0.37 0.45 0.36 0.33 0.33 0.29 0.23 0.29 0.32

The mean density of states of polymorph F2 at 900 K, per eV and atom, every 0.2 eV from -8 eV, with each ordering's valence top or Fermi level at 0:
0.16 0.03 0.00 0.00 0.11 0.08 0.00 0.05 0.28 0.52 0.64 0.48 0.35 0.11 0.24 0.28 0.47 0.76 1.07 1.12 1.19 1.30 1.22 1.27 1.43 1.51 1.64 1.60 1.60 1.46 1.32 1.09 0.94 1.13 0.46 0.16 0.28 0.39 0.43 0.29 0.11 0.02 0.08 0.07 0.09 0.14 0.01 0.00 0.00 0.00 0.00 0.00 0.00 0.00 0.00 0.00 0.00 0.00 0.00 0.00 0.00 0.00 0.00 0.00 0.00 0.00 0.11 0.89 0.70 1.09 0.63 0.33 0.20 0.14 0.23 0.18 0.10 0.11 0.35 0.46 0.39 0.30 0.29 0.47 0.53 0.48 0.49 0.54 0.37 0.46 0.36 0.33 0.33 0.29 0.23 0.29 0.32

The mean density of states of polymorph F1 at 300 K, per eV and atom, every 0.2 eV from -8 eV, with each ordering's valence top or Fermi level at 0:
0.00 0.00 0.10 0.19 0.11 0.00 0.01 0.20 0.65 0.86 0.62 0.06 0.00 0.00 0.15 0.61 0.90 1.05 1.08 1.18 1.14 1.24 1.42 1.49 1.50 1.42 1.61 1.67 1.45 1.40 1.25 1.30 0.96 0.35 0.04 0.25 0.41 0.44 0.09 0.12 0.26 0.04 0.15 0.16 0.07 0.00 0.00 0.00 0.00 0.00 0.00 0.00 0.00 0.00 0.00 0.00 0.00 0.00 0.00 0.00 0.00 0.00 0.00 0.00 0.00 0.01 0.34 1.50 1.02 0.40 0.26 0.10 0.26 0.23 0.33 0.30 0.15 0.31 0.45 0.34 0.28 0.32 0.35 0.41 0.52 0.45 0.43 0.44 0.44 0.34 0.35 0.37 0.28 0.27 0.35 0.34

The mean density of states of polymorph F1 at 900 K, per eV and atom, every 0.2 eV from -8 eV, with each ordering's valence top or Fermi level at 0:
0.00 0.00 0.12 0.19 0.08 0.00 0.01 0.18 0.61 0.85 0.66 0.09 0.00 0.00 0.16 0.61 0.86 1.02 1.06 1.18 1.14 1.24 1.41 1.49 1.53 1.45 1.59 1.64 1.42 1.35 1.24 1.37 1.08 0.34 0.03 0.20 0.42 0.48 0.09 0.13 0.25 0.03 0.13 0.18 0.07 0.00 0.00 0.00 0.00 0.00 0.00 0.00 0.00 0.00 0.00 0.00 0.00 0.00 0.00 0.00 0.00 0.00 0.00 0.00 0.00 0.01 0.26 1.14 1.16 0.65 0.28 0.14 0.28 0.23 0.31 0.29 0.16 0.26 0.48 0.34 0.28 0.32 0.34 0.38 0.49 0.49 0.45 0.42 0.43 0.35 0.35 0.34 0.29 0.28 0.35 0.36

The mean density of states of polymorph F3 at 300 K, per eV and atom, every 0.2 eV from -8 eV, with each ordering's valence top or Fermi level at 0:
0.00 0.04 0.16 0.12 0.08 0.00 0.00 0.00 0.08 0.29 0.60 0.88 0.48 0.07 0.04 0.19 0.34 0.61 0.95 1.05 1.19 1.21 1.25 1.34 1.43 1.44 1.58 1.67 1.47 1.61 1.45 1.11 0.99 0.99 0.89 0.39 0.20 0.59 0.23 0.38 0.21 0.01 0.01 0.15 0.04 0.04 0.14 0.02 0.00 0.00 0.00 0.00 0.00 0.00 0.00 0.00 0.00 0.00 0.00 0.00 0.00 0.00 0.00 0.00 0.01 0.11 0.16 0.10 0.48 2.01 0.44 0.26 0.27 0.25 0.19 0.10 0.04 0.09 0.35 0.33 0.32 0.47 0.51 0.45 0.50 0.48 0.44 0.48 0.36 0.38 0.35 0.34 0.39 0.30 0.28 0.26 0.28 0.28

The mean density of states of polymorph F3 at 900 K, per eV and atom, every 0.2 eV from -8 eV, with each ordering's valence top or Fermi level at 0:
0.00 0.04 0.16 0.12 0.08 0.00 0.00 0.00 0.08 0.29 0.60 0.88 0.48 0.07 0.04 0.19 0.34 0.61 0.95 1.05 1.19 1.21 1.25 1.34 1.43 1.44 1.58 1.67 1.47 1.61 1.45 1.11 0.99 0.99 0.89 0.39 0.20 0.59 0.23 0.38 0.21 0.01 0.01 0.15 0.04 0.04 0.14 0.02 0.00 0.00 0.00 0.00 0.00 0.00 0.00 0.00 0.00 0.00 0.00 0.00 0.00 0.00 0.00 0.00 0.01 0.11 0.16 0.10 0.48 2.01 0.44 0.26 0.27 0.25 0.19 0.10 0.04 0.09 0.35 0.33 0.32 0.47 0.51 0.45 0.50 0.48 0.44 0.48 0.36 0.38 0.35 0.34 0.39 0.30 0.28 0.26 0.28 0.28

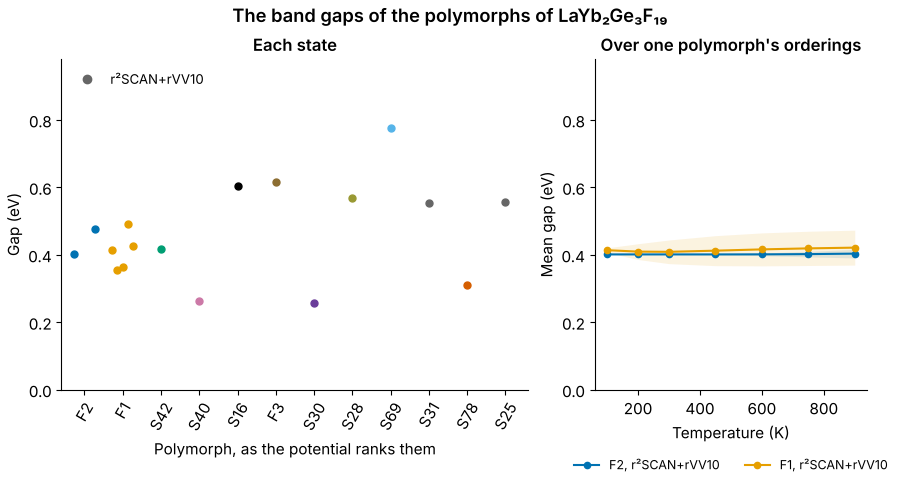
Left, the gaps of each polymorph's states that have DFT; in r²SCAN+rVV10 F2 has 0.40 to 0.48 eV. Right, each polymorph with shared sites averaged over its own static orderings alone, with their spread shaded. In r²SCAN+rVV10 F2 has 0.40 eV at 300 K and 0.40 at 900 K; F1 has 0.41 eV at 300 K and 0.42 at 900 K.

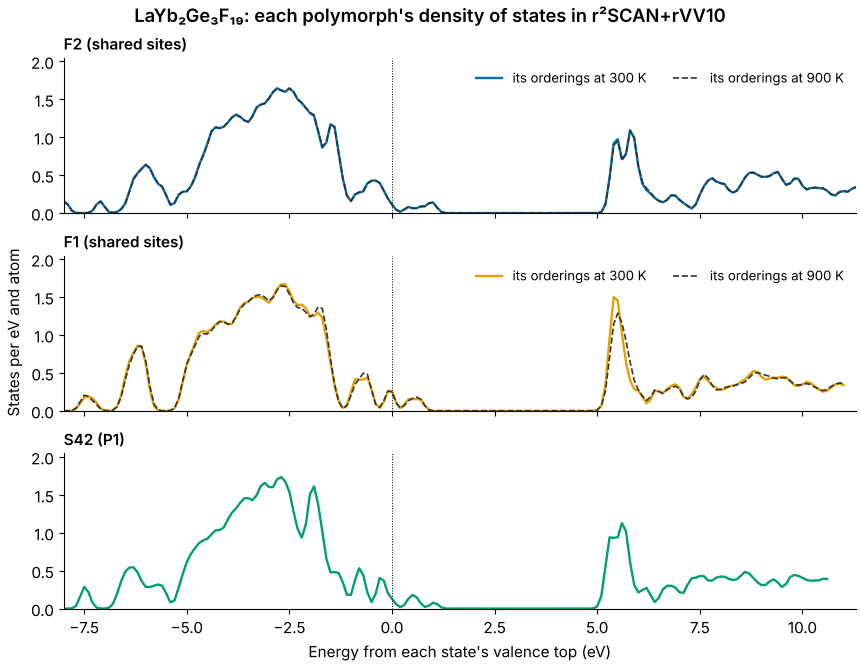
The density of states of F2, F1 and S42, the lowest 3 polymorphs in the potential at 300 K that have DFT. F2 and F1 are each averaged over its own static orderings, as weighted at 300 and 900 K. Each state's valence top is put at 0, and each is smeared by 0.1 eV.
